# Inelastic neutron scattering: Al2ZnW3O13, polymorph S4

The nominal charges in Al2ZnW3O13 are Al +3, Zn +2, W +6 and O -2.

The phonons here are calculated in the learned interatomic potential that was used for the structure search.

A neutron that creates a phonon loses that phonon's energy, so the scattering at each momentum transfer Q maps the spectrum. For one mode of angular frequency ω and eigenvector e, the strength is |Σ b·exp(−Q·U·Q/2)·(Q·e)/√m|²·(n + 1)·ħ/(2ω). Σ runs over the primitive cell's N atoms, b is the natural element's coherent scattering length in pymatgen's table, U the atom's mean square displacement, m its mass and n the mode's occupation. The dynamical matrix is taken at Q with the atoms' positions in its phases, so e already holds the phase factor through which the atoms interfere. S(Q, E) is the sum of the strengths in an energy bin, averaged over the directions of Q, and divided by N and by the bin's width. Modes under 0.1 THz are left out.

## Polymorph S4

The phonons are the learned potential's, from a supercell of 3534 atoms. In each of 40 shells of Q, 0.25 1/Å thick, 100 vectors were drawn at random. The table gives S(Q, E) in thousandths of fm² per meV and atom, averaged over ranges of Q in 1/Å. Empty rows are skipped. Below the optical modes the scattering comes from few of the vectors, and is the least sure. Warming fills the low modes, but its thermal factor also weakens every one-phonon line, so the warm spectrum can lie under the cold one at high energies.

| Energy (meV) | 20 K, Q 0 to 2 | 20 K, Q 2 to 4 | 20 K, Q 4 to 6 | 20 K, Q 6 to 8 | 20 K, Q 8 to 10 | 300 K, Q 2 to 10 |
| --- | --- | --- | --- | --- | --- | --- |
| 0.0 to 2.6 | 0.2 | 0.5 | 2.6 | 10.8 | 17.4 | 65.7 |
| 2.6 to 5.2 | 0.3 | 2.4 | 11.4 | 14.9 | 29.7 | 76.7 |
| 5.2 to 7.8 | 0.5 | 6.6 | 18.7 | 29.3 | 43.2 | 86.0 |
| 7.8 to 10.4 | 0.8 | 8.9 | 27.8 | 52.8 | 70.5 | 104.9 |
| 10.4 to 13.0 | 0.8 | 8.6 | 24.6 | 47.1 | 67.0 | 79.9 |
| 13.0 to 15.6 | 0.6 | 6.4 | 17.9 | 33.1 | 49.7 | 49.4 |
| 15.6 to 18.2 | 0.4 | 4.2 | 11.6 | 21.6 | 29.5 | 27.2 |
| 18.2 to 20.8 | 0.7 | 6.8 | 19.5 | 36.6 | 52.2 | 42.6 |
| 20.8 to 23.4 | 0.6 | 8.3 | 22.4 | 42.6 | 58.1 | 44.3 |
| 23.4 to 26.0 | 0.9 | 13.4 | 37.8 | 61.6 | 93.1 | 65.0 |
| 26.0 to 28.6 | 0.9 | 11.8 | 31.4 | 57.6 | 82.0 | 54.2 |
| 28.6 to 31.2 | 1.3 | 17.5 | 45.2 | 79.5 | 118.6 | 73.5 |
| 31.2 to 33.8 | 1.3 | 15.0 | 39.3 | 68.1 | 98.5 | 60.4 |
| 33.8 to 36.4 | 1.4 | 13.2 | 33.6 | 60.8 | 85.3 | 51.2 |
| 36.4 to 39.0 | 0.9 | 8.1 | 20.7 | 37.1 | 52.5 | 31.2 |
| 39.0 to 41.6 | 0.8 | 9.2 | 22.6 | 40.7 | 60.6 | 34.6 |
| 41.6 to 44.2 | 0.9 | 7.6 | 19.3 | 34.1 | 51.9 | 28.6 |
| 44.2 to 46.8 | 1.0 | 8.1 | 19.5 | 36.5 | 54.4 | 29.7 |
| 46.8 to 49.4 | 1.2 | 8.5 | 21.4 | 38.2 | 58.1 | 31.1 |
| 49.4 to 52.0 | 0.9 | 7.5 | 20.1 | 36.9 | 56.0 | 29.5 |
| 52.0 to 54.6 | 0.9 | 6.8 | 17.5 | 29.7 | 47.1 | 24.5 |
| 54.6 to 57.2 | 0.7 | 5.5 | 14.6 | 25.8 | 39.1 | 20.5 |
| 57.2 to 59.9 | 0.9 | 6.4 | 16.0 | 29.7 | 47.4 | 23.8 |
| 59.9 to 62.5 | 0.9 | 6.4 | 16.9 | 30.5 | 46.1 | 23.7 |
| 62.5 to 65.1 | 1.2 | 6.6 | 17.4 | 30.9 | 47.2 | 23.9 |
| 65.1 to 67.7 | 1.1 | 5.9 | 14.4 | 26.8 | 41.6 | 20.6 |
| 67.7 to 70.3 | 0.9 | 4.5 | 11.3 | 20.3 | 31.3 | 15.6 |
| 70.3 to 72.9 | 0.8 | 3.7 | 10.1 | 17.7 | 29.0 | 14.0 |
| 72.9 to 75.5 | 0.6 | 2.9 | 7.4 | 13.8 | 22.0 | 10.6 |
| 75.5 to 78.1 | 0.3 | 1.9 | 4.9 | 8.2 | 12.9 | 6.4 |
| 78.1 to 80.7 | 0.7 | 3.8 | 9.9 | 18.1 | 28.3 | 13.5 |
| 80.7 to 83.3 | 0.5 | 2.2 | 5.8 | 11.0 | 16.7 | 8.0 |
| 83.3 to 85.9 | 0.6 | 2.9 | 7.8 | 14.2 | 22.0 | 10.5 |
| 85.9 to 88.5 | 0.2 | 1.1 | 2.9 | 6.0 | 8.5 | 4.1 |
| 88.5 to 91.1 | 0.3 | 1.6 | 4.2 | 8.5 | 12.9 | 6.0 |
| 91.1 to 93.7 | 0.2 | 1.4 | 3.8 | 7.6 | 11.0 | 5.2 |
| 93.7 to 96.3 | 0.2 | 1.0 | 2.7 | 5.2 | 7.8 | 3.6 |
| 96.3 to 98.9 | 0.3 | 1.3 | 3.7 | 6.9 | 10.6 | 4.9 |
| 98.9 to 101.5 | 0.5 | 2.3 | 5.8 | 11.5 | 17.5 | 8.1 |
| 101.5 to 104.1 | 0.3 | 1.4 | 4.2 | 7.4 | 11.3 | 5.3 |
| 104.1 to 106.7 | 0.3 | 1.1 | 2.9 | 6.1 | 8.9 | 4.1 |
| 106.7 to 109.3 | 0.2 | 0.8 | 2.1 | 3.8 | 6.0 | 2.7 |
| 109.3 to 111.9 | 0.2 | 1.4 | 3.7 | 6.4 | 9.9 | 4.4 |
| 111.9 to 114.5 | 0.0 | 0.1 | 0.2 | 0.3 | 0.6 | 0.2 |
| 114.5 to 117.1 | 0.4 | 2.2 | 5.4 | 10.3 | 14.8 | 6.6 |
| 117.1 to 119.7 | 0.3 | 1.3 | 3.3 | 6.6 | 9.9 | 4.3 |
| 119.7 to 122.3 | 0.5 | 1.9 | 4.6 | 9.0 | 13.8 | 6.0 |
| 122.3 to 124.9 | 0.2 | 1.0 | 2.6 | 4.5 | 7.5 | 3.1 |
| 124.9 to 127.5 | 0.2 | 1.1 | 2.5 | 4.4 | 7.7 | 3.1 |
| 127.5 to 130.1 | 0.0 | 0.0 | 0.0 | 0.0 | 0.0 | 0.0 |

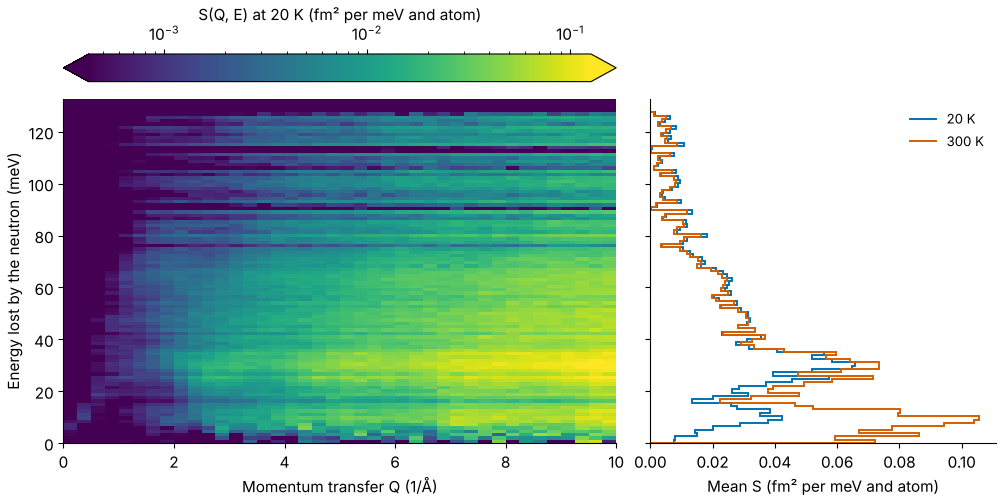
The coherent one-phonon scattering by a powder of S4 at 20 K (left, on a logarithmic scale), and its mean over Q from 2 to 10 1/Å at two temperatures (right). The speckle comes from sampling 100 vectors in each shell of Q.

These are the peaks of the mean spectrum at 20 K. A peak is a bin, 1.30 meV wide, that stands over three combined standard errors above the dip between it and any higher one. The search starts after the first bin that lies wholly above 0.1 THz, and at most the ten highest are listed.

| Energy (meV) | THz | S (fm² per meV and atom) | Standard error of S over ten batches of directions |
| --- | --- | --- | --- |
| 9.8 | 2.36 | 0.0423 | ±0.0012 |
| 18.9 | 4.56 | 0.0314 | ±0.0008 |
| 25.4 | 6.13 | 0.0574 | ±0.0009 |
| 30.6 | 7.39 | 0.0658 | ±0.0009 |
| 34.5 | 8.34 | 0.0559 | ±0.0006 |
| 41.0 | 9.91 | 0.0354 | ±0.0004 |
| 43.6 | 10.54 | 0.0335 | ±0.0006 |
| 47.5 | 11.48 | 0.0319 | ±0.0005 |
| 54.0 | 13.06 | 0.0277 | ±0.0005 |
| 63.1 | 15.26 | 0.0263 | ±0.0004 |

## Limits

As a test, six supercells were drawn from the harmonic phonons' own distribution of displacements, with zero-point motion. This is the rms force that the harmonic constants miss in them, as a share of the whole, at the first of 100, 300 and 600 K where it passes 40%. The test's supercell is smaller than the phonons', and has harmonic constants of its own. A large share need not shift an element's mean frequency much.

| T (K) | All atoms of S4 | O | Al | Zn | W |
| --- | --- | --- | --- | --- | --- |
| 600 | 32% | 30% | 38% | 45% | 32% |

The bars cover the sampling alone. Incoherent scattering, absorption, scattering by several phonons and the modes' widths are left out, as is which Q and E an instrument can reach. For Zn in S4 45% of the rms force isn't harmonic at 600 K, so that element's motion is rough from there. No separate long-range electric term is added to the phonons, so the splitting of longitudinal from transverse optical modes is missing at Γ and rough near it.
